# The electronic properties of each polymorph of Ti6Sn2PbBr36

The nominal charges in Ti6Sn2PbBr36 are Ti +4, Sn +4, Pb +4 and Br -1. A search with a learned interatomic potential found its low states, of which a few were chosen to stand for the rest. The states were relaxed in DFT (VASP 6.6.1, r²SCAN+rVV10, PAW, a cutoff of 600 eV, no spin-orbit coupling and no U), keeping their symmetry. They were picked by the potential's energies, as the lowest states of the close polymorphs and of some unlike ones, with samples of the orderings, so some low states are left out. The relaxations used a coarser k-mesh than the final energies and bands. A structure is given by its space group, its conventional cell in Å and degrees, and one atom of each site, with its Wyckoff position and fractional coordinates. Wave vectors and meshes refer to the primitive cell that was calculated, which isn't always the one printed. An atom's neighbours are those within 1.2 times the distance of its nearest, with each distance scaled by the two atoms' covalent radii, and any within the sum of those radii.

The states, with their space group (at a looser tolerance than in the listed structures), their energy in meV per atom above the lowest in DFT and in the learned potential, their volume in Å³/atom, and their r²SCAN+rVV10 gap in eV:
F1-1 (one ordering of polymorph F1), I222: 0.0, 0.0, 34.52, 1.96 (3.86 in the hybrid)
F1-10 (an ordering of polymorph F1), P1: +0.3, +0.2, 34.56, 1.95 (3.85 in the hybrid)
F1-SQS (a special quasirandom structure of polymorph F1), P1: +0.4, +0.2, 34.60, 1.94 (3.84 in the hybrid)
F1-18 (an ordering of polymorph F1), P1: +0.5, +0.4, 34.53, 1.93 (3.83 in the hybrid)
F1-24 (an ordering of polymorph F1), P1: +0.7, +0.6, 34.58, 1.92 (3.82 in the hybrid)
F2-1 (one ordering of polymorph F2), I222: +1.5, +1.1, 34.74, 1.94 (3.85 in the hybrid)
F2-3 (an ordering of polymorph F2), P1: +1.6, +1.2, 34.67, 1.92 (3.82 in the hybrid)
F2-4 (an ordering of polymorph F2), P1: +1.6, +1.4, 34.71, 1.92 (3.82 in the hybrid)
F2-6 (an ordering of polymorph F2), P1: +1.7, +1.5, 34.87, 1.94 (3.84 in the hybrid)
F3-1 (one ordering of polymorph F3), P1: +2.6, +2.0, 35.09, 1.92 (3.82 in the hybrid)
F3-28 (an ordering of polymorph F3), P1: +2.8, +2.4, 35.09, 1.90 (3.80 in the hybrid)
F3-55 (an ordering of polymorph F3), P1: +3.1, +2.6, 35.12, 1.96 (3.85 in the hybrid)
F3-78 (an ordering of polymorph F3), P1: +3.4, +3.0, 35.18, 1.95 (3.85 in the hybrid)
S270 (an ordered state of polymorph S271), Fmm2: +6.1, +5.1, 34.85, 1.74 (3.60 in the hybrid)
S271 (an ordered state), Cm: +6.2, +5.2, 34.85, 1.73 (3.62 in the hybrid)
S272 (an ordered state of polymorph S276), P1: +6.3, +5.2, 35.01, 1.86 (3.78 in the hybrid)
S276 (an ordered state), Cm: +6.6, +5.3, 35.05, 1.80 (3.72 in the hybrid)
S277 (an ordered state), Cm: +6.6, +5.4, 35.03, 1.69 (3.59 in the hybrid)
S293 (an ordered state), Cm: +7.7, +7.3, 35.46, 1.73 (3.62 in the hybrid)
S292 (an ordered state), P1: +7.7, +7.3, 36.29, 2.04 (3.95 in the hybrid)
S300 (an ordered state of polymorph S293), P1: +8.4, +7.9, 35.66, 1.83 (3.73 in the hybrid)
S290 (an ordered state of polymorph S294), P1: +8.6, +7.3, 34.66, 1.77 (3.67 in the hybrid)
S291 (an ordered state), P1: +8.7, +7.3, 34.85, 1.78 (3.69 in the hybrid)
S294 (an ordered state), P1: +8.8, +7.4, 34.66, 1.77 (3.67 in the hybrid)
S297 (an ordered state of polymorph S291), P1: +8.9, +7.5, 34.92, 1.77 (3.67 in the hybrid)
S298 (an ordered state of polymorph S294), P31m: +9.3, +7.8, 35.11, 1.72 (3.62 in the hybrid)
S355 (an ordered state of polymorph S293), Cm: +10.2, +9.8, 35.83, 1.80 (3.70 in the hybrid)
The hybrid's share of exact exchange is 1/ε∞. For S270, S272, S290, S292, F1-18, F1-10, F1-24, F3-1, F3-55, F3-78, F3-28, F2-1, F2-4, F2-3, F2-6, S276, S277, S271, S293, S300, S355, S294, S298, S291 and S297 it was taken from another low structure's ε∞. Any other ordering takes its framework's.

The polymorphs in DFT, with the static energy of the lowest state calculated for each, in meV per atom above the lowest of all and then against the competing mixture:
F1: 0.0, +17.8
F2: +1.5, +19.3
F3: +2.6, +20.4
S271: +6.1, +23.9
S276: +6.3, +24.1
S277: +6.6, +24.4
S293: +7.7, +25.5
S292: +7.7, +25.6
S294: +8.6, +26.4
S291: +8.7, +26.5
In static DFT Ti6Sn2PbBr36 lies 17.8 meV/atom above SnBr4, PbBr2, Br2 and TiBr4, which are DFT's lowest mixture of the solids that the potential put in a mixture at any temperature. With the potential's free energies shifted by DFT, the lowest polymorph with DFT and its free energy above the products in meV per atom are F1 at +16.9 at 100 K, F1 at +15.4 at 300 K, F3 at +40.8 at 450 K, F3 at +85.4 at 600 K and F3 at +171.1 at 900 K. On that basis, at 100 and 300 K Ti6Sn2PbBr36 is unstable, and would split into Br2, PbBr2, SnBr4 and TiBr4; at 450, 600 and 900 K it is unstable, and would split into PbBr2, Br2 gas, SnBr4 gas and TiBr4 gas.

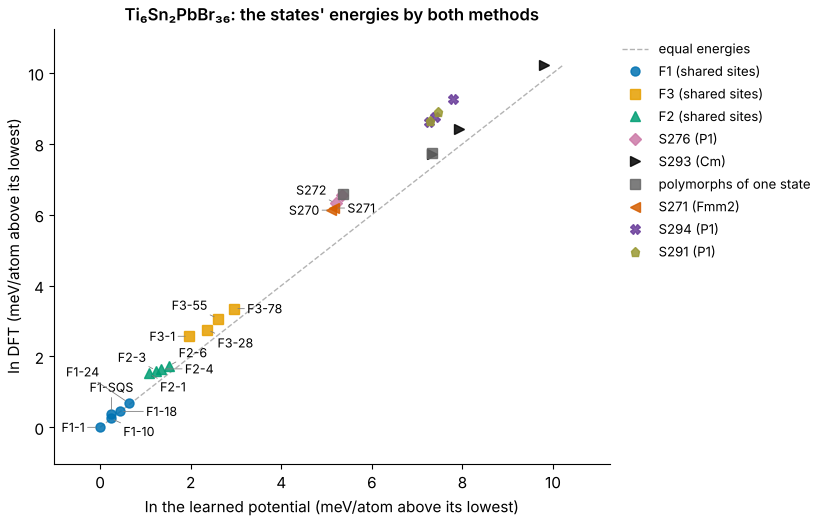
The static energies of the 27 states relaxed in r²SCAN+rVV10 against the learned potential's, by polymorph. Both put F1-1 lowest. After a common shift the two differ by 0.5 meV/atom, as a root mean square.

## Each polymorph's properties

Each polymorph has its own properties, averaged over its own orderings and no others. An ordering's share is the potential's, for all the orderings that it stands for, times the Boltzmann factor of what DFT changes in the energy of its cell. Where one ordering's DFT energy is rough, its polymorph keeps the potential's shares, and DFT moves no weight. An error of 1 meV per atom in a large cell is several kT, so DFT's shares can fall on one ordering by chance, and the average under the potential's own shares follows in brackets. The spread is that over the orderings. The polymorphs' properties are for static structures, with no thermal expansion and no shift of the gap by vibrations.

Polymorph F1 at 100 K: F1-10 47%, F1-1 45%, F1-18 5.9%, F1-24 2.2%. That is 2.3 effective orderings, and DFT moved 4.4% of the weight.
volume: 34.54 Å³/atom, spread 0.02 (34.54)
r²SCAN+rVV10 gap: 1.952 eV, spread 0.009 (1.951)
r²SCAN+rVV10 direct gap: 1.956 eV, spread 0.010 (1.955)
gap in the hybrid: 3.849 eV, spread 0.009 (3.848)
mean inverse hole mass: 0.29 per electron mass, spread 0.01 (0.29)
mean inverse electron mass: 0.11 per electron mass, spread 0.03 (0.11)
framework's ε∞: 3.47, over 45% of the weight

Polymorph F1 at 200 K: F1-10 52%, F1-1 29%, F1-18 11%, F1-24 7.5%. That is 2.7 effective orderings, and DFT moved 1.9% of the weight.
volume: 34.55 Å³/atom, spread 0.02 (34.55)
r²SCAN+rVV10 gap: 1.948 eV, spread 0.012 (1.948)
r²SCAN+rVV10 direct gap: 1.952 eV, spread 0.011 (1.951)
gap in the hybrid: 3.845 eV, spread 0.011 (3.844)
mean inverse hole mass: 0.30 per electron mass, spread 0.01 (0.30)
mean inverse electron mass: 0.10 per electron mass, spread 0.03 (0.10)
framework's ε∞: 3.47, over 29% of the weight

Polymorph F1 at 300 K: F1-10 51%, F1-1 25%, F1-18 13%, F1-24 11%. That is 2.8 effective orderings, and DFT moved 1.2% of the weight.
volume: 34.55 Å³/atom, spread 0.02 (34.55)
r²SCAN+rVV10 gap: 1.946 eV, spread 0.013 (1.946)
r²SCAN+rVV10 direct gap: 1.950 eV, spread 0.012 (1.949)
gap in the hybrid: 3.843 eV, spread 0.012 (3.843)
mean inverse hole mass: 0.30 per electron mass, spread 0.02 (0.30)
mean inverse electron mass: 0.10 per electron mass, spread 0.03 (0.10)
framework's ε∞: 3.47, over 25% of the weight

Polymorph F1 at 450 K: F1-10 50%, F1-1 21%, F1-18 14%, F1-24 14%. That is 2.9 effective orderings, and DFT moved 0.8% of the weight.
volume: 34.55 Å³/atom, spread 0.02 (34.55)
r²SCAN+rVV10 gap: 1.945 eV, spread 0.013 (1.945)
r²SCAN+rVV10 direct gap: 1.948 eV, spread 0.012 (1.948)
gap in the hybrid: 3.842 eV, spread 0.012 (3.842)
mean inverse hole mass: 0.30 per electron mass, spread 0.02 (0.30)
mean inverse electron mass: 0.10 per electron mass, spread 0.03 (0.10)
framework's ε∞: 3.47, over 21% of the weight

Polymorph F1 at 600 K: F1-10 50%, F1-1 20%, F1-24 16%, F1-18 15%. That is 3.0 effective orderings, and DFT moved 0.6% of the weight.
volume: 34.55 Å³/atom, spread 0.02 (34.55)
r²SCAN+rVV10 gap: 1.944 eV, spread 0.013 (1.944)
r²SCAN+rVV10 direct gap: 1.948 eV, spread 0.012 (1.948)
gap in the hybrid: 3.841 eV, spread 0.012 (3.841)
mean inverse hole mass: 0.30 per electron mass, spread 0.02 (0.30)
mean inverse electron mass: 0.10 per electron mass, spread 0.03 (0.09)
framework's ε∞: 3.47, over 20% of the weight

Polymorph F1 at 750 K: F1-10 49%, F1-1 19%, F1-24 17%, F1-18 15%. That is 3.0 effective orderings, and DFT moved 0.5% of the weight.
volume: 34.55 Å³/atom, spread 0.02 (34.55)
r²SCAN+rVV10 gap: 1.944 eV, spread 0.014 (1.944)
r²SCAN+rVV10 direct gap: 1.947 eV, spread 0.012 (1.947)
gap in the hybrid: 3.841 eV, spread 0.013 (3.841)
mean inverse hole mass: 0.30 per electron mass, spread 0.02 (0.30)
mean inverse electron mass: 0.09 per electron mass, spread 0.03 (0.09)
framework's ε∞: 3.47, over 19% of the weight

Polymorph F1 at 900 K: F1-10 49%, F1-1 18%, F1-24 17%, F1-18 16%. That is 3.1 effective orderings, and DFT moved 0.4% of the weight.
volume: 34.55 Å³/atom, spread 0.02 (34.55)
r²SCAN+rVV10 gap: 1.943 eV, spread 0.014 (1.943)
r²SCAN+rVV10 direct gap: 1.947 eV, spread 0.012 (1.947)
gap in the hybrid: 3.840 eV, spread 0.013 (3.840)
mean inverse hole mass: 0.30 per electron mass, spread 0.02 (0.30)
mean inverse electron mass: 0.09 per electron mass, spread 0.03 (0.09)
framework's ε∞: 3.47, over 18% of the weight

Polymorph F1 at 1050 K: F1-10 48%, F1-1 18%, F1-24 18%, F1-18 16%. That is 3.1 effective orderings, and DFT moved 0.3% of the weight.
volume: 34.55 Å³/atom, spread 0.02 (34.55)
r²SCAN+rVV10 gap: 1.943 eV, spread 0.014 (1.943)
r²SCAN+rVV10 direct gap: 1.947 eV, spread 0.012 (1.947)
gap in the hybrid: 3.840 eV, spread 0.013 (3.840)
mean inverse hole mass: 0.30 per electron mass, spread 0.02 (0.30)
mean inverse electron mass: 0.09 per electron mass, spread 0.03 (0.09)
framework's ε∞: 3.47, over 18% of the weight

Polymorph F1 at 1200 K: F1-10 48%, F1-24 18%, F1-1 18%, F1-18 16%. That is 3.1 effective orderings, and DFT moved 0.3% of the weight.
volume: 34.55 Å³/atom, spread 0.02 (34.55)
r²SCAN+rVV10 gap: 1.943 eV, spread 0.014 (1.943)
r²SCAN+rVV10 direct gap: 1.947 eV, spread 0.012 (1.947)
gap in the hybrid: 3.840 eV, spread 0.013 (3.840)
mean inverse hole mass: 0.30 per electron mass, spread 0.02 (0.30)
mean inverse electron mass: 0.09 per electron mass, spread 0.03 (0.09)
framework's ε∞: 3.47, over 18% of the weight

Polymorph F1 at 1500 K: F1-10 48%, F1-24 19%, F1-1 17%, F1-18 16%. That is 3.1 effective orderings, and DFT moved 0.2% of the weight.
volume: 34.55 Å³/atom, spread 0.02 (34.55)
r²SCAN+rVV10 gap: 1.943 eV, spread 0.014 (1.943)
r²SCAN+rVV10 direct gap: 1.946 eV, spread 0.012 (1.946)
gap in the hybrid: 3.840 eV, spread 0.013 (3.840)
mean inverse hole mass: 0.30 per electron mass, spread 0.02 (0.30)
mean inverse electron mass: 0.09 per electron mass, spread 0.03 (0.09)
framework's ε∞: 3.47, over 17% of the weight

Polymorph F1 at 1800 K: F1-10 48%, F1-24 19%, F1-1 17%, F1-18 16%. That is 3.1 effective orderings, and DFT moved 0.2% of the weight.
volume: 34.55 Å³/atom, spread 0.02 (34.55)
r²SCAN+rVV10 gap: 1.942 eV, spread 0.014 (1.942)
r²SCAN+rVV10 direct gap: 1.946 eV, spread 0.012 (1.946)
gap in the hybrid: 3.840 eV, spread 0.013 (3.840)
mean inverse hole mass: 0.30 per electron mass, spread 0.02 (0.30)
mean inverse electron mass: 0.09 per electron mass, spread 0.03 (0.09)
framework's ε∞: 3.47, over 17% of the weight

Polymorph F2 at 100 K: F2-3 52%, F2-4 33%, F2-1 11%, F2-6 4.0%. That is 2.6 effective orderings, and DFT moved 10% of the weight.
volume: 34.70 Å³/atom, spread 0.04 (34.70)
r²SCAN+rVV10 gap: 1.927 eV, spread 0.007 (1.929)
r²SCAN+rVV10 direct gap: 1.931 eV, spread 0.010 (1.933)
gap in the hybrid: 3.826 eV, spread 0.010 (3.828)
mean inverse hole mass: 0.44 per electron mass, spread 0.04 (0.45)
mean inverse electron mass: 0.08 per electron mass, spread 0.01 (0.08)

Polymorph F2 at 200 K: F2-3 48%, F2-4 38%, F2-1 9.2%, F2-6 5.4%. That is 2.6 effective orderings, and DFT moved 5.5% of the weight.
volume: 34.71 Å³/atom, spread 0.04 (34.70)
r²SCAN+rVV10 gap: 1.927 eV, spread 0.006 (1.927)
r²SCAN+rVV10 direct gap: 1.930 eV, spread 0.009 (1.931)
gap in the hybrid: 3.826 eV, spread 0.009 (3.826)
mean inverse hole mass: 0.44 per electron mass, spread 0.04 (0.44)
mean inverse electron mass: 0.08 per electron mass, spread 0.01 (0.08)

Polymorph F2 at 300 K: F2-3 46%, F2-4 40%, F2-1 8.5%, F2-6 6.0%. That is 2.6 effective orderings, and DFT moved 3.7% of the weight.
volume: 34.71 Å³/atom, spread 0.05 (34.71)
r²SCAN+rVV10 gap: 1.927 eV, spread 0.006 (1.927)
r²SCAN+rVV10 direct gap: 1.930 eV, spread 0.009 (1.931)
gap in the hybrid: 3.826 eV, spread 0.009 (3.826)
mean inverse hole mass: 0.44 per electron mass, spread 0.04 (0.44)
mean inverse electron mass: 0.08 per electron mass, spread 0.01 (0.08)

Polymorph F2 at 450 K: F2-3 45%, F2-4 41%, F2-1 8.0%, F2-6 6.3%. That is 2.6 effective orderings, and DFT moved 2.5% of the weight.
volume: 34.71 Å³/atom, spread 0.05 (34.71)
r²SCAN+rVV10 gap: 1.927 eV, spread 0.006 (1.927)
r²SCAN+rVV10 direct gap: 1.930 eV, spread 0.009 (1.930)
gap in the hybrid: 3.825 eV, spread 0.009 (3.826)
mean inverse hole mass: 0.44 per electron mass, spread 0.04 (0.44)
mean inverse electron mass: 0.07 per electron mass, spread 0.01 (0.08)

Polymorph F2 at 600 K: F2-3 44%, F2-4 41%, F2-1 7.8%, F2-6 6.5%. That is 2.6 effective orderings, and DFT moved 1.9% of the weight.
volume: 34.71 Å³/atom, spread 0.05 (34.71)
r²SCAN+rVV10 gap: 1.927 eV, spread 0.006 (1.927)
r²SCAN+rVV10 direct gap: 1.930 eV, spread 0.009 (1.930)
gap in the hybrid: 3.825 eV, spread 0.009 (3.826)
mean inverse hole mass: 0.44 per electron mass, spread 0.04 (0.44)
mean inverse electron mass: 0.07 per electron mass, spread 0.01 (0.08)

Polymorph F2 at 750 K: F2-3 44%, F2-4 42%, F2-1 7.7%, F2-6 6.6%. That is 2.6 effective orderings, and DFT moved 1.5% of the weight.
volume: 34.71 Å³/atom, spread 0.05 (34.71)
r²SCAN+rVV10 gap: 1.927 eV, spread 0.006 (1.927)
r²SCAN+rVV10 direct gap: 1.930 eV, spread 0.009 (1.930)
gap in the hybrid: 3.825 eV, spread 0.009 (3.826)
mean inverse hole mass: 0.44 per electron mass, spread 0.04 (0.44)
mean inverse electron mass: 0.07 per electron mass, spread 0.01 (0.08)

Polymorph F2 at 900 K: F2-3 44%, F2-4 42%, F2-1 7.6%, F2-6 6.7%. That is 2.6 effective orderings, and DFT moved 1.3% of the weight.
volume: 34.71 Å³/atom, spread 0.05 (34.71)
r²SCAN+rVV10 gap: 1.927 eV, spread 0.006 (1.927)
r²SCAN+rVV10 direct gap: 1.930 eV, spread 0.009 (1.930)
gap in the hybrid: 3.825 eV, spread 0.009 (3.825)
mean inverse hole mass: 0.44 per electron mass, spread 0.04 (0.44)
mean inverse electron mass: 0.07 per electron mass, spread 0.01 (0.08)

Polymorph F2 at 1050 K: F2-3 44%, F2-4 42%, F2-1 7.5%, F2-6 6.8%. That is 2.6 effective orderings, and DFT moved 1.1% of the weight.
volume: 34.71 Å³/atom, spread 0.05 (34.71)
r²SCAN+rVV10 gap: 1.927 eV, spread 0.006 (1.927)
r²SCAN+rVV10 direct gap: 1.930 eV, spread 0.009 (1.930)
gap in the hybrid: 3.825 eV, spread 0.009 (3.825)
mean inverse hole mass: 0.44 per electron mass, spread 0.04 (0.44)
mean inverse electron mass: 0.07 per electron mass, spread 0.01 (0.07)

Polymorph F2 at 1200 K: F2-3 44%, F2-4 42%, F2-1 7.5%, F2-6 6.8%. That is 2.6 effective orderings, and DFT moved 0.9% of the weight.
volume: 34.71 Å³/atom, spread 0.05 (34.71)
r²SCAN+rVV10 gap: 1.927 eV, spread 0.006 (1.927)
r²SCAN+rVV10 direct gap: 1.930 eV, spread 0.009 (1.930)
gap in the hybrid: 3.825 eV, spread 0.009 (3.825)
mean inverse hole mass: 0.44 per electron mass, spread 0.04 (0.44)
mean inverse electron mass: 0.07 per electron mass, spread 0.01 (0.07)

Polymorph F2 at 1500 K: F2-3 44%, F2-4 42%, F2-1 7.4%, F2-6 6.9%. That is 2.6 effective orderings, and DFT moved 0.8% of the weight.
volume: 34.71 Å³/atom, spread 0.05 (34.71)
r²SCAN+rVV10 gap: 1.927 eV, spread 0.006 (1.927)
r²SCAN+rVV10 direct gap: 1.930 eV, spread 0.009 (1.930)
gap in the hybrid: 3.825 eV, spread 0.009 (3.825)
mean inverse hole mass: 0.44 per electron mass, spread 0.04 (0.44)
mean inverse electron mass: 0.07 per electron mass, spread 0.01 (0.07)

Polymorph F2 at 1800 K: F2-3 43%, F2-4 42%, F2-1 7.4%, F2-6 6.9%. That is 2.6 effective orderings, and DFT moved 0.6% of the weight.
volume: 34.71 Å³/atom, spread 0.05 (34.71)
r²SCAN+rVV10 gap: 1.927 eV, spread 0.006 (1.927)
r²SCAN+rVV10 direct gap: 1.930 eV, spread 0.009 (1.930)
gap in the hybrid: 3.825 eV, spread 0.009 (3.825)
mean inverse hole mass: 0.44 per electron mass, spread 0.04 (0.44)
mean inverse electron mass: 0.07 per electron mass, spread 0.01 (0.07)

Polymorph F3 at 100 K: F3-28 48%, F3-1 44%, F3-55 6.5%, F3-78 1.6%. That is 2.3 effective orderings, and DFT moved 23% of the weight.
volume: 35.10 Å³/atom, spread 0.01 (35.09)
r²SCAN+rVV10 gap: 1.913 eV, spread 0.017 (1.917)
r²SCAN+rVV10 direct gap: 1.928 eV, spread 0.017 (1.933)
gap in the hybrid: 3.810 eV, spread 0.017 (3.813)
mean inverse hole mass: 0.45 per electron mass, spread 0.01 (0.44)
mean inverse electron mass: 0.23 per electron mass, spread 0.03 (0.23)

Polymorph F3 at 200 K: F3-28 44%, F3-1 35%, F3-55 15%, F3-78 6.6%. That is 2.9 effective orderings, and DFT moved 11% of the weight.
volume: 35.10 Å³/atom, spread 0.02 (35.10)
r²SCAN+rVV10 gap: 1.918 eV, spread 0.022 (1.919)
r²SCAN+rVV10 direct gap: 1.933 eV, spread 0.021 (1.934)
gap in the hybrid: 3.815 eV, spread 0.022 (3.816)
mean inverse hole mass: 0.44 per electron mass, spread 0.01 (0.44)
mean inverse electron mass: 0.22 per electron mass, spread 0.03 (0.22)

Polymorph F3 at 300 K: F3-28 41%, F3-1 30%, F3-55 18%, F3-78 10%. That is 3.3 effective orderings, and DFT moved 6.6% of the weight.
volume: 35.11 Å³/atom, spread 0.03 (35.10)
r²SCAN+rVV10 gap: 1.921 eV, spread 0.024 (1.922)
r²SCAN+rVV10 direct gap: 1.935 eV, spread 0.022 (1.936)
gap in the hybrid: 3.818 eV, spread 0.024 (3.819)
mean inverse hole mass: 0.44 per electron mass, spread 0.01 (0.44)
mean inverse electron mass: 0.21 per electron mass, spread 0.04 (0.21)

Polymorph F3 at 450 K: F3-28 39%, F3-1 27%, F3-55 21%, F3-78 14%. That is 3.5 effective orderings, and DFT moved 4.1% of the weight.
volume: 35.11 Å³/atom, spread 0.03 (35.11)
r²SCAN+rVV10 gap: 1.924 eV, spread 0.025 (1.924)
r²SCAN+rVV10 direct gap: 1.938 eV, spread 0.023 (1.938)
gap in the hybrid: 3.821 eV, spread 0.025 (3.821)
mean inverse hole mass: 0.44 per electron mass, spread 0.01 (0.44)
mean inverse electron mass: 0.21 per electron mass, spread 0.04 (0.21)

Polymorph F3 at 600 K: F3-28 37%, F3-1 25%, F3-55 22%, F3-78 16%. That is 3.6 effective orderings, and DFT moved 2.9% of the weight.
volume: 35.11 Å³/atom, spread 0.03 (35.11)
r²SCAN+rVV10 gap: 1.925 eV, spread 0.025 (1.925)
r²SCAN+rVV10 direct gap: 1.939 eV, spread 0.023 (1.939)
gap in the hybrid: 3.822 eV, spread 0.025 (3.823)
mean inverse hole mass: 0.44 per electron mass, spread 0.01 (0.44)
mean inverse electron mass: 0.21 per electron mass, spread 0.04 (0.21)

Polymorph F3 at 750 K: F3-28 36%, F3-1 24%, F3-55 23%, F3-78 17%. That is 3.7 effective orderings, and DFT moved 2.3% of the weight.
volume: 35.11 Å³/atom, spread 0.03 (35.11)
r²SCAN+rVV10 gap: 1.926 eV, spread 0.025 (1.926)
r²SCAN+rVV10 direct gap: 1.940 eV, spread 0.024 (1.940)
gap in the hybrid: 3.823 eV, spread 0.025 (3.823)
mean inverse hole mass: 0.44 per electron mass, spread 0.01 (0.44)
mean inverse electron mass: 0.20 per electron mass, spread 0.04 (0.20)

Polymorph F3 at 900 K: F3-28 36%, F3-1 24%, F3-55 23%, F3-78 18%. That is 3.7 effective orderings, and DFT moved 1.9% of the weight.
volume: 35.11 Å³/atom, spread 0.03 (35.11)
r²SCAN+rVV10 gap: 1.926 eV, spread 0.025 (1.927)
r²SCAN+rVV10 direct gap: 1.940 eV, spread 0.024 (1.940)
gap in the hybrid: 3.824 eV, spread 0.025 (3.824)
mean inverse hole mass: 0.44 per electron mass, spread 0.01 (0.44)
mean inverse electron mass: 0.20 per electron mass, spread 0.04 (0.20)

Polymorph F3 at 1050 K: F3-28 35%, F3-55 23%, F3-1 23%, F3-78 18%. That is 3.8 effective orderings, and DFT moved 1.6% of the weight.
volume: 35.11 Å³/atom, spread 0.03 (35.11)
r²SCAN+rVV10 gap: 1.927 eV, spread 0.025 (1.927)
r²SCAN+rVV10 direct gap: 1.941 eV, spread 0.024 (1.941)
gap in the hybrid: 3.824 eV, spread 0.025 (3.824)
mean inverse hole mass: 0.44 per electron mass, spread 0.01 (0.44)
mean inverse electron mass: 0.20 per electron mass, spread 0.04 (0.20)

Polymorph F3 at 1200 K: F3-28 35%, F3-55 24%, F3-1 23%, F3-78 19%. That is 3.8 effective orderings, and DFT moved 1.4% of the weight.
volume: 35.11 Å³/atom, spread 0.03 (35.11)
r²SCAN+rVV10 gap: 1.927 eV, spread 0.025 (1.927)
r²SCAN+rVV10 direct gap: 1.941 eV, spread 0.024 (1.941)
gap in the hybrid: 3.825 eV, spread 0.025 (3.825)
mean inverse hole mass: 0.44 per electron mass, spread 0.01 (0.44)
mean inverse electron mass: 0.20 per electron mass, spread 0.04 (0.20)

Polymorph F3 at 1500 K: F3-28 34%, F3-55 24%, F3-1 22%, F3-78 20%. That is 3.8 effective orderings, and DFT moved 1.1% of the weight.
volume: 35.12 Å³/atom, spread 0.03 (35.11)
r²SCAN+rVV10 gap: 1.928 eV, spread 0.025 (1.928)
r²SCAN+rVV10 direct gap: 1.941 eV, spread 0.024 (1.942)
gap in the hybrid: 3.825 eV, spread 0.025 (3.825)
mean inverse hole mass: 0.44 per electron mass, spread 0.01 (0.44)
mean inverse electron mass: 0.20 per electron mass, spread 0.04 (0.20)

Polymorph F3 at 1800 K: F3-28 34%, F3-55 24%, F3-1 22%, F3-78 20%. That is 3.8 effective orderings, and DFT moved 0.9% of the weight.
volume: 35.12 Å³/atom, spread 0.03 (35.12)
r²SCAN+rVV10 gap: 1.928 eV, spread 0.025 (1.928)
r²SCAN+rVV10 direct gap: 1.942 eV, spread 0.024 (1.942)
gap in the hybrid: 3.825 eV, spread 0.025 (3.825)
mean inverse hole mass: 0.44 per electron mass, spread 0.01 (0.44)
mean inverse electron mass: 0.20 per electron mass, spread 0.04 (0.20)

Polymorph S271 at 100 K, from its state S270 alone, its lowest in free energy:
volume: 34.85 Å³/atom
r²SCAN+rVV10 gap: 1.740 eV
r²SCAN+rVV10 direct gap: 1.751 eV
gap in the hybrid: 3.601 eV
mean inverse hole mass: 0.32 per electron mass
mean inverse electron mass: 0.42 per electron mass

Polymorph S271 at 200 K, from its state S271 alone, its lowest in free energy:
volume: 34.85 Å³/atom
r²SCAN+rVV10 gap: 1.734 eV
r²SCAN+rVV10 direct gap: 1.743 eV
gap in the hybrid: 3.618 eV
mean inverse hole mass: 0.32 per electron mass
mean inverse electron mass: 0.38 per electron mass

Polymorph S271 at 300 K, from its state S271 alone, its lowest in free energy:
volume: 34.85 Å³/atom
r²SCAN+rVV10 gap: 1.734 eV
r²SCAN+rVV10 direct gap: 1.743 eV
gap in the hybrid: 3.618 eV
mean inverse hole mass: 0.32 per electron mass
mean inverse electron mass: 0.38 per electron mass

Polymorph S271 at 450 K, from its state S271 alone, its lowest in free energy:
volume: 34.85 Å³/atom
r²SCAN+rVV10 gap: 1.734 eV
r²SCAN+rVV10 direct gap: 1.743 eV
gap in the hybrid: 3.618 eV
mean inverse hole mass: 0.32 per electron mass
mean inverse electron mass: 0.38 per electron mass

Polymorph S271 at 600 K, from its state S271 alone, its lowest in free energy:
volume: 34.85 Å³/atom
r²SCAN+rVV10 gap: 1.734 eV
r²SCAN+rVV10 direct gap: 1.743 eV
gap in the hybrid: 3.618 eV
mean inverse hole mass: 0.32 per electron mass
mean inverse electron mass: 0.38 per electron mass

Polymorph S271 at 750 K, from its state S271 alone, its lowest in free energy:
volume: 34.85 Å³/atom
r²SCAN+rVV10 gap: 1.734 eV
r²SCAN+rVV10 direct gap: 1.743 eV
gap in the hybrid: 3.618 eV
mean inverse hole mass: 0.32 per electron mass
mean inverse electron mass: 0.38 per electron mass

Polymorph S271 at 900 K, from its state S271 alone, its lowest in free energy:
volume: 34.85 Å³/atom
r²SCAN+rVV10 gap: 1.734 eV
r²SCAN+rVV10 direct gap: 1.743 eV
gap in the hybrid: 3.618 eV
mean inverse hole mass: 0.32 per electron mass
mean inverse electron mass: 0.38 per electron mass

Polymorph S271 at 1050 K, from its state S271 alone, its lowest in free energy:
volume: 34.85 Å³/atom
r²SCAN+rVV10 gap: 1.734 eV
r²SCAN+rVV10 direct gap: 1.743 eV
gap in the hybrid: 3.618 eV
mean inverse hole mass: 0.32 per electron mass
mean inverse electron mass: 0.38 per electron mass

Polymorph S271 at 1200 K, from its state S271 alone, its lowest in free energy:
volume: 34.85 Å³/atom
r²SCAN+rVV10 gap: 1.734 eV
r²SCAN+rVV10 direct gap: 1.743 eV
gap in the hybrid: 3.618 eV
mean inverse hole mass: 0.32 per electron mass
mean inverse electron mass: 0.38 per electron mass

Polymorph S271 at 1500 K, from its state S271 alone, its lowest in free energy:
volume: 34.85 Å³/atom
r²SCAN+rVV10 gap: 1.734 eV
r²SCAN+rVV10 direct gap: 1.743 eV
gap in the hybrid: 3.618 eV
mean inverse hole mass: 0.32 per electron mass
mean inverse electron mass: 0.38 per electron mass

Polymorph S271 at 1800 K, from its state S271 alone, its lowest in free energy:
volume: 34.85 Å³/atom
r²SCAN+rVV10 gap: 1.734 eV
r²SCAN+rVV10 direct gap: 1.743 eV
gap in the hybrid: 3.618 eV
mean inverse hole mass: 0.32 per electron mass
mean inverse electron mass: 0.38 per electron mass

Polymorph S276 at 100 K, from its state S272 alone, its lowest in free energy:
volume: 35.01 Å³/atom
r²SCAN+rVV10 gap: 1.863 eV
r²SCAN+rVV10 direct gap: 1.877 eV
gap in the hybrid: 3.780 eV
mean inverse hole mass: 0.29 per electron mass
mean inverse electron mass: 0.20 per electron mass

Polymorph S276 at 200 K, from its state S272 alone, its lowest in free energy:
volume: 35.01 Å³/atom
r²SCAN+rVV10 gap: 1.863 eV
r²SCAN+rVV10 direct gap: 1.877 eV
gap in the hybrid: 3.780 eV
mean inverse hole mass: 0.29 per electron mass
mean inverse electron mass: 0.20 per electron mass

Polymorph S276 at 300 K, from its state S272 alone, its lowest in free energy:
volume: 35.01 Å³/atom
r²SCAN+rVV10 gap: 1.863 eV
r²SCAN+rVV10 direct gap: 1.877 eV
gap in the hybrid: 3.780 eV
mean inverse hole mass: 0.29 per electron mass
mean inverse electron mass: 0.20 per electron mass

Polymorph S276 at 450 K, from its state S276 alone, its lowest in free energy:
volume: 35.05 Å³/atom
r²SCAN+rVV10 gap: 1.805 eV
r²SCAN+rVV10 direct gap: 1.822 eV
gap in the hybrid: 3.718 eV
mean inverse hole mass: 0.26 per electron mass
mean inverse electron mass: 0.48 per electron mass

Polymorph S276 at 600 K, from its state S276 alone, its lowest in free energy:
volume: 35.05 Å³/atom
r²SCAN+rVV10 gap: 1.805 eV
r²SCAN+rVV10 direct gap: 1.822 eV
gap in the hybrid: 3.718 eV
mean inverse hole mass: 0.26 per electron mass
mean inverse electron mass: 0.48 per electron mass

Polymorph S276 at 750 K, from its state S276 alone, its lowest in free energy:
volume: 35.05 Å³/atom
r²SCAN+rVV10 gap: 1.805 eV
r²SCAN+rVV10 direct gap: 1.822 eV
gap in the hybrid: 3.718 eV
mean inverse hole mass: 0.26 per electron mass
mean inverse electron mass: 0.48 per electron mass

Polymorph S276 at 900 K, from its state S276 alone, its lowest in free energy:
volume: 35.05 Å³/atom
r²SCAN+rVV10 gap: 1.805 eV
r²SCAN+rVV10 direct gap: 1.822 eV
gap in the hybrid: 3.718 eV
mean inverse hole mass: 0.26 per electron mass
mean inverse electron mass: 0.48 per electron mass

Polymorph S276 at 1050 K, from its state S276 alone, its lowest in free energy:
volume: 35.05 Å³/atom
r²SCAN+rVV10 gap: 1.805 eV
r²SCAN+rVV10 direct gap: 1.822 eV
gap in the hybrid: 3.718 eV
mean inverse hole mass: 0.26 per electron mass
mean inverse electron mass: 0.48 per electron mass

Polymorph S276 at 1200 K, from its state S276 alone, its lowest in free energy:
volume: 35.05 Å³/atom
r²SCAN+rVV10 gap: 1.805 eV
r²SCAN+rVV10 direct gap: 1.822 eV
gap in the hybrid: 3.718 eV
mean inverse hole mass: 0.26 per electron mass
mean inverse electron mass: 0.48 per electron mass

Polymorph S276 at 1500 K, from its state S276 alone, its lowest in free energy:
volume: 35.05 Å³/atom
r²SCAN+rVV10 gap: 1.805 eV
r²SCAN+rVV10 direct gap: 1.822 eV
gap in the hybrid: 3.718 eV
mean inverse hole mass: 0.26 per electron mass
mean inverse electron mass: 0.48 per electron mass

Polymorph S276 at 1800 K, from its state S276 alone, its lowest in free energy:
volume: 35.05 Å³/atom
r²SCAN+rVV10 gap: 1.805 eV
r²SCAN+rVV10 direct gap: 1.822 eV
gap in the hybrid: 3.718 eV
mean inverse hole mass: 0.26 per electron mass
mean inverse electron mass: 0.48 per electron mass

Polymorph S277, which is taken as one ordered structure:
volume: 35.03 Å³/atom
r²SCAN+rVV10 gap: 1.685 eV
r²SCAN+rVV10 direct gap: 1.685 eV
gap in the hybrid: 3.589 eV
mean inverse hole mass: 0.51 per electron mass
mean inverse electron mass: 0.60 per electron mass

Polymorph S293 at 100 K, from its state S293 alone, its lowest in free energy:
volume: 35.46 Å³/atom
r²SCAN+rVV10 gap: 1.728 eV
r²SCAN+rVV10 direct gap: 1.734 eV
gap in the hybrid: 3.625 eV
mean inverse hole mass: 0.53 per electron mass
mean inverse electron mass: 0.41 per electron mass

Polymorph S293 at 200 K, from its state S293 alone, its lowest in free energy:
volume: 35.46 Å³/atom
r²SCAN+rVV10 gap: 1.728 eV
r²SCAN+rVV10 direct gap: 1.734 eV
gap in the hybrid: 3.625 eV
mean inverse hole mass: 0.53 per electron mass
mean inverse electron mass: 0.41 per electron mass

Polymorph S293 at 300 K, from its state S293 alone, its lowest in free energy:
volume: 35.46 Å³/atom
r²SCAN+rVV10 gap: 1.728 eV
r²SCAN+rVV10 direct gap: 1.734 eV
gap in the hybrid: 3.625 eV
mean inverse hole mass: 0.53 per electron mass
mean inverse electron mass: 0.41 per electron mass

Polymorph S293 at 450 K, from its state S300 alone, its lowest in free energy:
volume: 35.66 Å³/atom
r²SCAN+rVV10 gap: 1.832 eV
r²SCAN+rVV10 direct gap: 1.842 eV
gap in the hybrid: 3.732 eV
mean inverse hole mass: 0.45 per electron mass
mean inverse electron mass: 0.46 per electron mass

Polymorph S293 at 600 K, from its state S355 alone, its lowest in free energy:
volume: 35.83 Å³/atom
r²SCAN+rVV10 gap: 1.805 eV
r²SCAN+rVV10 direct gap: 1.810 eV
gap in the hybrid: 3.697 eV
mean inverse hole mass: 0.45 per electron mass
mean inverse electron mass: 0.43 per electron mass

Polymorph S293 at 750 K, from its state S355 alone, its lowest in free energy:
volume: 35.83 Å³/atom
r²SCAN+rVV10 gap: 1.805 eV
r²SCAN+rVV10 direct gap: 1.810 eV
gap in the hybrid: 3.697 eV
mean inverse hole mass: 0.45 per electron mass
mean inverse electron mass: 0.43 per electron mass

Polymorph S293 at 900 K, from its state S355 alone, its lowest in free energy:
volume: 35.83 Å³/atom
r²SCAN+rVV10 gap: 1.805 eV
r²SCAN+rVV10 direct gap: 1.810 eV
gap in the hybrid: 3.697 eV
mean inverse hole mass: 0.45 per electron mass
mean inverse electron mass: 0.43 per electron mass

Polymorph S293 at 1050 K, from its state S355 alone, its lowest in free energy:
volume: 35.83 Å³/atom
r²SCAN+rVV10 gap: 1.805 eV
r²SCAN+rVV10 direct gap: 1.810 eV
gap in the hybrid: 3.697 eV
mean inverse hole mass: 0.45 per electron mass
mean inverse electron mass: 0.43 per electron mass

Polymorph S293 at 1200 K, from its state S355 alone, its lowest in free energy:
volume: 35.83 Å³/atom
r²SCAN+rVV10 gap: 1.805 eV
r²SCAN+rVV10 direct gap: 1.810 eV
gap in the hybrid: 3.697 eV
mean inverse hole mass: 0.45 per electron mass
mean inverse electron mass: 0.43 per electron mass

Polymorph S293 at 1500 K, from its state S355 alone, its lowest in free energy:
volume: 35.83 Å³/atom
r²SCAN+rVV10 gap: 1.805 eV
r²SCAN+rVV10 direct gap: 1.810 eV
gap in the hybrid: 3.697 eV
mean inverse hole mass: 0.45 per electron mass
mean inverse electron mass: 0.43 per electron mass

Polymorph S293 at 1800 K, from its state S355 alone, its lowest in free energy:
volume: 35.83 Å³/atom
r²SCAN+rVV10 gap: 1.805 eV
r²SCAN+rVV10 direct gap: 1.810 eV
gap in the hybrid: 3.697 eV
mean inverse hole mass: 0.45 per electron mass
mean inverse electron mass: 0.43 per electron mass

Polymorph S292, which is taken as one ordered structure:
volume: 36.29 Å³/atom
r²SCAN+rVV10 gap: 2.040 eV
r²SCAN+rVV10 direct gap: 2.047 eV
gap in the hybrid: 3.951 eV
mean inverse hole mass: 0.16 per electron mass
mean inverse electron mass: 0.11 per electron mass

Polymorph S294 at 100 K, from its state S290 alone, its lowest in free energy:
volume: 34.66 Å³/atom
r²SCAN+rVV10 gap: 1.773 eV
r²SCAN+rVV10 direct gap: 1.777 eV
gap in the hybrid: 3.671 eV
mean inverse hole mass: 0.40 per electron mass
mean inverse electron mass: 0.04 per electron mass

Polymorph S294 at 200 K, from its state S294 alone, its lowest in free energy:
volume: 34.66 Å³/atom
r²SCAN+rVV10 gap: 1.769 eV
r²SCAN+rVV10 direct gap: 1.775 eV
gap in the hybrid: 3.669 eV
mean inverse hole mass: 0.40 per electron mass
mean inverse electron mass: 0.06 per electron mass

Polymorph S294 at 300 K, from its state S294 alone, its lowest in free energy:
volume: 34.66 Å³/atom
r²SCAN+rVV10 gap: 1.769 eV
r²SCAN+rVV10 direct gap: 1.775 eV
gap in the hybrid: 3.669 eV
mean inverse hole mass: 0.40 per electron mass
mean inverse electron mass: 0.06 per electron mass

Polymorph S294 at 450 K, from its state S294 alone, its lowest in free energy:
volume: 34.66 Å³/atom
r²SCAN+rVV10 gap: 1.769 eV
r²SCAN+rVV10 direct gap: 1.775 eV
gap in the hybrid: 3.669 eV
mean inverse hole mass: 0.40 per electron mass
mean inverse electron mass: 0.06 per electron mass

Polymorph S294 at 600 K, from its state S294 alone, its lowest in free energy:
volume: 34.66 Å³/atom
r²SCAN+rVV10 gap: 1.769 eV
r²SCAN+rVV10 direct gap: 1.775 eV
gap in the hybrid: 3.669 eV
mean inverse hole mass: 0.40 per electron mass
mean inverse electron mass: 0.06 per electron mass

Polymorph S294 at 750 K, from its state S298 alone, its lowest in free energy:
volume: 35.11 Å³/atom
r²SCAN+rVV10 gap: 1.718 eV
r²SCAN+rVV10 direct gap: 1.782 eV
gap in the hybrid: 3.621 eV
mean inverse hole mass: 0.39 per electron mass
mean inverse electron mass: 0.62 per electron mass

Polymorph S294 at 900 K, from its state S298 alone, its lowest in free energy:
volume: 35.11 Å³/atom
r²SCAN+rVV10 gap: 1.718 eV
r²SCAN+rVV10 direct gap: 1.782 eV
gap in the hybrid: 3.621 eV
mean inverse hole mass: 0.39 per electron mass
mean inverse electron mass: 0.62 per electron mass

Polymorph S294 at 1050 K, from its state S298 alone, its lowest in free energy:
volume: 35.11 Å³/atom
r²SCAN+rVV10 gap: 1.718 eV
r²SCAN+rVV10 direct gap: 1.782 eV
gap in the hybrid: 3.621 eV
mean inverse hole mass: 0.39 per electron mass
mean inverse electron mass: 0.62 per electron mass

Polymorph S294 at 1200 K, from its state S298 alone, its lowest in free energy:
volume: 35.11 Å³/atom
r²SCAN+rVV10 gap: 1.718 eV
r²SCAN+rVV10 direct gap: 1.782 eV
gap in the hybrid: 3.621 eV
mean inverse hole mass: 0.39 per electron mass
mean inverse electron mass: 0.62 per electron mass

Polymorph S294 at 1500 K, from its state S298 alone, its lowest in free energy:
volume: 35.11 Å³/atom
r²SCAN+rVV10 gap: 1.718 eV
r²SCAN+rVV10 direct gap: 1.782 eV
gap in the hybrid: 3.621 eV
mean inverse hole mass: 0.39 per electron mass
mean inverse electron mass: 0.62 per electron mass

Polymorph S294 at 1800 K, from its state S298 alone, its lowest in free energy:
volume: 35.11 Å³/atom
r²SCAN+rVV10 gap: 1.718 eV
r²SCAN+rVV10 direct gap: 1.782 eV
gap in the hybrid: 3.621 eV
mean inverse hole mass: 0.39 per electron mass
mean inverse electron mass: 0.62 per electron mass

Polymorph S291 at 100 K, from its state S291 alone, its lowest in free energy:
volume: 34.85 Å³/atom
r²SCAN+rVV10 gap: 1.785 eV
r²SCAN+rVV10 direct gap: 1.786 eV
gap in the hybrid: 3.688 eV
mean inverse hole mass: 0.40 per electron mass
mean inverse electron mass: 0.07 per electron mass

Polymorph S291 at 200 K, from its state S291 alone, its lowest in free energy:
volume: 34.85 Å³/atom
r²SCAN+rVV10 gap: 1.785 eV
r²SCAN+rVV10 direct gap: 1.786 eV
gap in the hybrid: 3.688 eV
mean inverse hole mass: 0.40 per electron mass
mean inverse electron mass: 0.07 per electron mass

Polymorph S291 at 300 K, from its state S291 alone, its lowest in free energy:
volume: 34.85 Å³/atom
r²SCAN+rVV10 gap: 1.785 eV
r²SCAN+rVV10 direct gap: 1.786 eV
gap in the hybrid: 3.688 eV
mean inverse hole mass: 0.40 per electron mass
mean inverse electron mass: 0.07 per electron mass

Polymorph S291 at 450 K, from its state S291 alone, its lowest in free energy:
volume: 34.85 Å³/atom
r²SCAN+rVV10 gap: 1.785 eV
r²SCAN+rVV10 direct gap: 1.786 eV
gap in the hybrid: 3.688 eV
mean inverse hole mass: 0.40 per electron mass
mean inverse electron mass: 0.07 per electron mass

Polymorph S291 at 600 K, from its state S291 alone, its lowest in free energy:
volume: 34.85 Å³/atom
r²SCAN+rVV10 gap: 1.785 eV
r²SCAN+rVV10 direct gap: 1.786 eV
gap in the hybrid: 3.688 eV
mean inverse hole mass: 0.40 per electron mass
mean inverse electron mass: 0.07 per electron mass

Polymorph S291 at 750 K, from its state S297 alone, its lowest in free energy:
volume: 34.92 Å³/atom
r²SCAN+rVV10 gap: 1.766 eV
r²SCAN+rVV10 direct gap: 1.796 eV
gap in the hybrid: 3.670 eV
mean inverse hole mass: 0.41 per electron mass
mean inverse electron mass: 0.18 per electron mass

Polymorph S291 at 900 K, from its state S297 alone, its lowest in free energy:
volume: 34.92 Å³/atom
r²SCAN+rVV10 gap: 1.766 eV
r²SCAN+rVV10 direct gap: 1.796 eV
gap in the hybrid: 3.670 eV
mean inverse hole mass: 0.41 per electron mass
mean inverse electron mass: 0.18 per electron mass

Polymorph S291 at 1050 K, from its state S297 alone, its lowest in free energy:
volume: 34.92 Å³/atom
r²SCAN+rVV10 gap: 1.766 eV
r²SCAN+rVV10 direct gap: 1.796 eV
gap in the hybrid: 3.670 eV
mean inverse hole mass: 0.41 per electron mass
mean inverse electron mass: 0.18 per electron mass

Polymorph S291 at 1200 K, from its state S297 alone, its lowest in free energy:
volume: 34.92 Å³/atom
r²SCAN+rVV10 gap: 1.766 eV
r²SCAN+rVV10 direct gap: 1.796 eV
gap in the hybrid: 3.670 eV
mean inverse hole mass: 0.41 per electron mass
mean inverse electron mass: 0.18 per electron mass

Polymorph S291 at 1500 K, from its state S297 alone, its lowest in free energy:
volume: 34.92 Å³/atom
r²SCAN+rVV10 gap: 1.766 eV
r²SCAN+rVV10 direct gap: 1.796 eV
gap in the hybrid: 3.670 eV
mean inverse hole mass: 0.41 per electron mass
mean inverse electron mass: 0.18 per electron mass

Polymorph S291 at 1800 K, from its state S297 alone, its lowest in free energy:
volume: 34.92 Å³/atom
r²SCAN+rVV10 gap: 1.766 eV
r²SCAN+rVV10 direct gap: 1.796 eV
gap in the hybrid: 3.670 eV
mean inverse hole mass: 0.41 per electron mass
mean inverse electron mass: 0.18 per electron mass

The average r²SCAN+rVV10 gap of polymorph F1 at 300 K, as each ordering's share times its value:
F1-10: 0.5146 × 1.951 = 1.0039
F1-1: 0.2452 × 1.958 = 0.4800
F1-18: 0.1309 × 1.927 = 0.2522
F1-24: 0.1093 × 1.922 = 0.2100
The sum is 1.9462 over shares of 1.0000, which gives 1.946 eV.

The average r²SCAN+rVV10 gap of polymorph F1 at 900 K, as each ordering's share times its value:
F1-10: 0.4873 × 1.951 = 0.9506
F1-1: 0.1831 × 1.958 = 0.3585
F1-24: 0.1734 × 1.922 = 0.3332
F1-18: 0.1561 × 1.927 = 0.3008
The sum is 1.9431 over shares of 0.9999, which gives 1.943 eV.

The average r²SCAN+rVV10 gap of polymorph F3 at 300 K, as each ordering's share times its value:
F3-28: 0.4128 × 1.897 = 0.7832
F3-1: 0.3023 × 1.921 = 0.5808
F3-55: 0.1818 × 1.958 = 0.3559
F3-78: 0.1030 × 1.951 = 0.2010
The sum is 1.9209 over shares of 0.9999, which gives 1.921 eV.

The average r²SCAN+rVV10 gap of polymorph F3 at 900 K, as each ordering's share times its value:
F3-28: 0.3567 × 1.897 = 0.6768
F3-1: 0.2366 × 1.921 = 0.4546
F3-55: 0.2297 × 1.958 = 0.4497
F3-78: 0.1770 × 1.951 = 0.3454
The sum is 1.9264 over shares of 1.0000, which gives 1.926 eV.

The average r²SCAN+rVV10 gap of polymorph F2 at 300 K, as each ordering's share times its value:
F2-3: 0.4607 × 1.925 = 0.8867
F2-4: 0.3952 × 1.924 = 0.7603
F2-1: 0.0846 × 1.944 = 0.1644
F2-6: 0.0595 × 1.940 = 0.1155
The sum is 1.9269 over shares of 1.0000, which gives 1.927 eV.

The average r²SCAN+rVV10 gap of polymorph F2 at 900 K, as each ordering's share times its value:
F2-3: 0.4395 × 1.925 = 0.8459
F2-4: 0.4176 × 1.924 = 0.8034
F2-1: 0.0757 × 1.944 = 0.1471
F2-6: 0.0673 × 1.940 = 0.1306
The sum is 1.9269 over shares of 1.0001, which gives 1.927 eV.

The mean density of states of polymorph F1 at 300 K, per eV and atom, every 0.2 eV from -8 eV, with each ordering's valence top or Fermi level at 0:
0.00 0.00 0.00 0.00 0.12 0.10 0.00 0.00 0.04 0.34 0.07 0.00 0.00 0.00 0.00 0.00 0.00 0.00 0.00 0.00 0.00 0.00 0.00 0.00 0.03 0.55 1.05 1.29 0.72 1.75 2.05 1.82 1.52 1.15 1.17 1.28 1.43 1.93 2.23 2.32 1.01 0.03 0.00 0.00 0.00 0.00 0.00 0.00 0.00 0.05 0.16 0.01 0.00 0.00 0.26 1.76 0.90 0.38 2.05 1.69 0.08 0.00 0.00 0.00 0.00 0.00 0.00 0.00 0.00 0.11 0.53 0.74 0.53 0.10 0.01 0.05 0.12 0.06 0.08 0.18 0.18 0.27 0.39

The mean density of states of polymorph F1 at 900 K, per eV and atom, every 0.2 eV from -8 eV, with each ordering's valence top or Fermi level at 0:
0.00 0.00 0.00 0.00 0.12 0.10 0.00 0.00 0.04 0.35 0.07 0.00 0.00 0.00 0.00 0.00 0.00 0.00 0.00 0.00 0.00 0.00 0.00 0.00 0.03 0.56 1.05 1.29 0.73 1.76 2.04 1.82 1.52 1.15 1.18 1.27 1.43 1.94 2.23 2.32 1.00 0.03 0.00 0.00 0.00 0.00 0.00 0.00 0.00 0.05 0.16 0.01 0.00 0.00 0.26 1.77 0.89 0.38 2.05 1.67 0.08 0.00 0.00 0.00 0.00 0.00 0.00 0.00 0.00 0.12 0.54 0.73 0.53 0.10 0.01 0.05 0.12 0.06 0.08 0.18 0.18 0.28 0.39

The mean density of states of polymorph F3 at 300 K, per eV and atom, every 0.2 eV from -8 eV, with each ordering's valence top or Fermi level at 0:
0.00 0.00 0.00 0.01 0.15 0.06 0.00 0.00 0.06 0.34 0.04 0.00 0.00 0.00 0.00 0.00 0.00 0.00 0.00 0.00 0.00 0.00 0.00 0.00 0.05 0.61 1.14 1.21 0.70 1.98 1.84 1.54 1.56 1.31 1.45 1.45 1.40 1.74 2.18 2.47 0.69 0.01 0.00 0.00 0.00 0.00 0.00 0.00 0.00 0.06 0.15 0.01 0.00 0.00 0.33 1.87 0.76 0.42 2.32 1.37 0.04 0.00 0.00 0.00 0.00 0.00 0.00 0.00 0.00 0.12 0.55 0.79 0.47 0.08 0.02 0.06 0.08 0.11 0.13 0.15 0.19 0.33

The mean density of states of polymorph F3 at 900 K, per eV and atom, every 0.2 eV from -8 eV, with each ordering's valence top or Fermi level at 0:
0.00 0.00 0.00 0.01 0.15 0.06 0.00 0.00 0.06 0.34 0.05 0.00 0.00 0.00 0.00 0.00 0.00 0.00 0.00 0.00 0.00 0.00 0.00 0.00 0.05 0.61 1.14 1.21 0.70 1.97 1.85 1.55 1.56 1.31 1.44 1.44 1.40 1.74 2.19 2.47 0.69 0.01 0.00 0.00 0.00 0.00 0.00 0.00 0.00 0.06 0.16 0.01 0.00 0.00 0.33 1.88 0.75 0.43 2.33 1.36 0.04 0.00 0.00 0.00 0.00 0.00 0.00 0.00 0.00 0.11 0.54 0.81 0.48 0.08 0.02 0.06 0.08 0.11 0.13 0.15 0.20 0.33

The mean density of states of polymorph F2 at 300 K, per eV and atom, every 0.2 eV from -8 eV, with each ordering's valence top or Fermi level at 0:
0.00 0.00 0.00 0.00 0.14 0.08 0.00 0.00 0.06 0.35 0.04 0.00 0.00 0.00 0.00 0.00 0.00 0.00 0.00 0.00 0.00 0.00 0.00 0.00 0.04 0.63 1.10 1.23 0.74 1.92 1.89 1.53 1.57 1.25 1.46 1.33 1.39 1.81 2.22 2.28 0.89 0.03 0.00 0.00 0.00 0.00 0.00 0.00 0.00 0.07 0.14 0.01 0.00 0.00 0.36 1.83 0.75 0.41 2.33 1.38 0.04 0.00 0.00 0.00 0.00 0.00 0.00 0.00 0.00 0.15 0.59 0.75 0.44 0.08 0.01 0.06 0.12 0.05 0.09 0.20 0.17 0.30 0.40

The mean density of states of polymorph F2 at 900 K, per eV and atom, every 0.2 eV from -8 eV, with each ordering's valence top or Fermi level at 0:
0.00 0.00 0.00 0.00 0.14 0.08 0.00 0.00 0.06 0.35 0.04 0.00 0.00 0.00 0.00 0.00 0.00 0.00 0.00 0.00 0.00 0.00 0.00 0.00 0.04 0.63 1.10 1.24 0.74 1.92 1.90 1.53 1.58 1.26 1.45 1.33 1.39 1.81 2.22 2.28 0.89 0.03 0.00 0.00 0.00 0.00 0.00 0.00 0.00 0.07 0.14 0.01 0.00 0.00 0.36 1.83 0.75 0.41 2.33 1.38 0.04 0.00 0.00 0.00 0.00 0.00 0.00 0.00 0.00 0.16 0.58 0.76 0.43 0.08 0.01 0.06 0.12 0.05 0.09 0.20 0.17 0.30 0.40

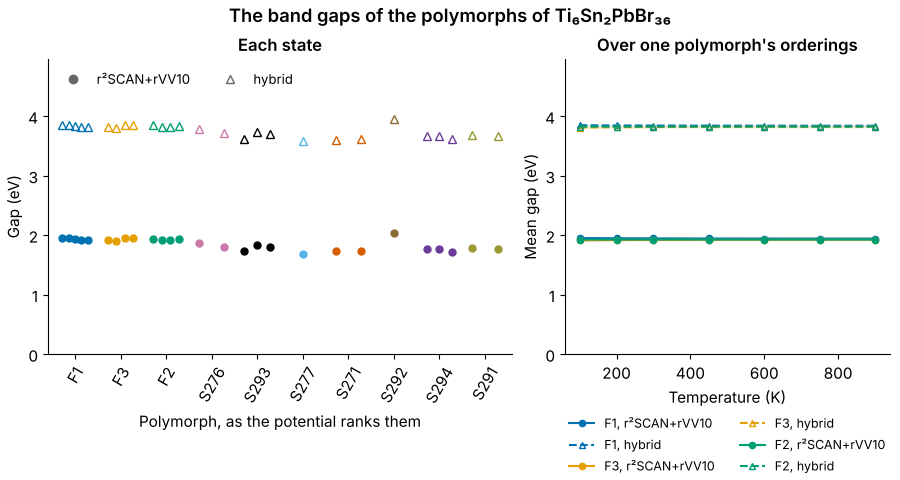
Left, the gaps of each polymorph's states that have DFT, with the hybrid's as triangles; in r²SCAN+rVV10 F1 has 1.92 to 1.96 eV, counting the cell that began quasirandom. Right, each polymorph with shared sites averaged over its own static orderings alone, with their spread shaded. In r²SCAN+rVV10 F1 has 1.95 eV at 300 K and 1.94 at 900 K; F3 has 1.92 eV at 300 K and 1.93 at 900 K; F2 has 1.93 eV at 300 K and 1.93 at 900 K.

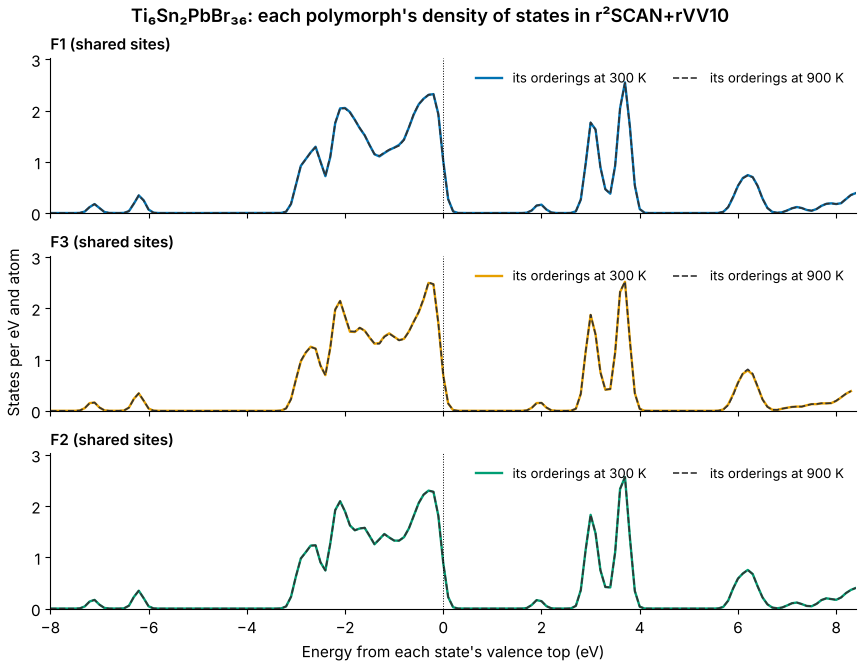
The density of states of F1, F3 and F2, the lowest 3 polymorphs in the potential at 300 K that have DFT. F1, F3 and F2 are each averaged over its own static orderings, as weighted at 300 and 900 K. Each state's valence top is put at 0, and each is smeared by 0.1 eV.
